# Phonon polaritons: Si3SnHgSe9, polymorph S58

The nominal charges in Si3SnHgSe9 are Si +4, Sn +4, Hg +2 and Se -2.

The state of this polymorph that was run is S64.

The modes are from r²SCAN+rVV10, and the response to a field from r²SCAN, in our DFT code.

Light and a polar vibration of the same frequency mix into a phonon polariton. Its wave vector is k = 2πν√ε(ν), where ε(ν) is ε∞ plus each mode's S/(ν₀² − ν²). The strengths S follow from the Born charges and the modes, and are printed in the log of the infrared spectrum.

With ε∞ of 6.965, 6.723 and 5.927 along x, y and z, and without damping, these give the following. A dash marks a negative permittivity, at which no wave travels. Only the diagonal is used, which is approximate in a crystal of this low symmetry.

| cm⁻¹ | ε xx | ε yy | ε zz | k/2π along x, y, z's fields (cm⁻¹) |
| --- | --- | --- | --- | --- |
| 5.4 | 10.15 | 10.82 | 8.37 | 17 18 16 |
| 10.4 | 10.26 | 11.03 | 8.43 | 33 35 30 |
| 15.4 | 10.56 | 11.59 | 8.54 | 50 52 45 |
| 20.4 | 9.41 | 12.05 | 8.65 | 63 71 60 |
| 25.4 | 9.56 | 9.03 | 8.63 | 79 76 75 |
| 30.4 | 9.90 | 10.67 | 8.37 | 96 99 88 |
| 35.4 | 13.30 | 18.49 | 10.67 | 129 152 116 |
| 40.4 | -2.28 | 5.31 | -2.89 | – 93 – |
| 45.4 | 8.94 | -0.57 | 8.55 | 136 – 133 |
| 50.4 | 3.84 | 0.57 | -3.06 | 99 38 – |
| 55.4 | 9.76 | 7.99 | 6.87 | 173 157 145 |
| 60.4 | 9.66 | 10.33 | 8.08 | 188 194 172 |
| 65.4 | 16.51 | 22.29 | 9.71 | 266 309 204 |
| 70.4 | 7.03 | 4.68 | 3.40 | 187 152 130 |
| 75.4 | 5.39 | 8.64 | 9.54 | 175 222 233 |
| 80.4 | 8.91 | 7.60 | 3.77 | 240 222 156 |
| 85.4 | 7.52 | -3.27 | -47.82 | 234 – – |
| 90.4 | 8.69 | 7.95 | 5.34 | 266 255 209 |
| 95.4 | 11.35 | 8.88 | 6.18 | 321 284 237 |
| 100.4 | 9.04 | 10.13 | 6.54 | 302 320 257 |
| 105.4 | -2.66 | -33.91 | 5.06 | – – 237 |
| 110.4 | 8.48 | 6.42 | 6.06 | 321 280 272 |
| 115.4 | 14.35 | 7.96 | 9.71 | 437 326 360 |
| 120.4 | 95.00 | 18.08 | 11.36 | 1174 512 406 |
| 125.4 | -3.66 | -3.86 | -16.96 | – – – |
| 130.4 | 10.82 | 9.04 | 8.69 | 429 392 384 |
| 135.4 | 0.80 | 8.22 | 7.62 | 121 388 374 |
| 140.4 | 5.26 | 4.62 | 5.59 | 322 302 332 |
| 145.4 | 7.28 | 7.08 | 5.20 | 392 387 332 |
| 150.4 | 7.92 | 7.82 | 5.69 | 423 420 359 |
| 155.4 | 8.45 | 8.42 | 5.93 | 452 451 379 |
| 160.4 | 7.71 | 8.78 | 6.06 | 445 475 395 |
| 165.4 | 8.49 | 5.83 | 6.17 | 482 399 411 |
| 170.4 | 9.08 | 7.93 | 6.31 | 514 480 428 |
| 175.4 | 9.91 | 8.79 | 6.42 | 552 520 444 |
| 180.4 | -3.37 | 1.49 | 6.90 | – 220 474 |
| 185.4 | 8.95 | 8.19 | 6.60 | 555 531 476 |
| 190.4 | 9.91 | 9.43 | 6.54 | 599 585 487 |
| 195.4 | 11.67 | 10.05 | 6.62 | 667 619 503 |
| 200.4 | -533.28 | -269.55 | -0.07 | – – – |
| 205.4 | 6.29 | 7.98 | 6.72 | 515 580 533 |
| 210.4 | 9.21 | 10.23 | 6.90 | 639 673 552 |
| 215.4 | 12.13 | 13.86 | 7.22 | 750 802 579 |
| 220.4 | 18.18 | -16.54 | 6.81 | 940 – 575 |
| 225.4 | 7.74 | 6.97 | 7.23 | 627 595 606 |
| 230.4 | -0.79 | -5.36 | 7.37 | – – 626 |
| 235.4 | 3.42 | 3.72 | 7.98 | 435 454 665 |
| 240.4 | 5.24 | 5.44 | 9.55 | 550 561 743 |
| 245.4 | 5.49 | 2.71 | -11.43 | 575 404 – |
| 250.4 | -42.42 | 5.09 | -82.03 | – 565 – |
| 255.4 | 6.15 | 6.27 | 4.91 | 633 639 566 |
| 260.4 | 6.62 | 6.56 | 5.65 | 670 667 619 |
| 265.4 | 6.90 | 6.78 | 5.98 | 697 691 649 |
| 270.4 | 7.12 | 6.96 | 6.19 | 721 713 673 |
| 275.4 | 7.29 | 7.11 | 6.34 | 744 734 694 |
| 280.4 | 7.45 | 7.25 | 6.47 | 765 755 713 |
| 285.4 | 7.60 | 7.38 | 6.57 | 787 775 732 |
| 290.4 | 7.73 | 7.50 | 6.67 | 807 795 750 |
| 295.4 | 7.86 | 7.62 | 6.76 | 828 815 768 |
| 300.4 | 7.99 | 7.73 | 6.85 | 849 835 786 |
| 305.4 | 8.12 | 7.85 | 6.95 | 871 856 805 |
| 310.4 | 8.26 | 7.98 | 7.04 | 892 877 824 |
| 315.4 | 8.41 | 8.11 | 7.15 | 915 898 843 |
| 320.4 | 8.57 | 8.26 | 7.26 | 938 921 863 |
| 325.4 | 8.75 | 8.42 | 7.39 | 963 944 885 |
| 330.4 | 8.98 | 8.62 | 7.54 | 990 970 907 |
| 335.4 | 9.34 | 8.94 | 7.74 | 1025 1003 933 |
| 340.4 | 8.52 | 7.70 | 7.53 | 994 944 934 |
| 345.4 | 8.94 | 8.92 | 8.03 | 1033 1032 979 |
| 350.4 | 9.54 | 9.30 | 8.33 | 1082 1069 1011 |
| 355.4 | 9.97 | 9.68 | 8.69 | 1122 1106 1048 |
| 360.4 | 10.46 | 10.14 | 9.16 | 1166 1148 1091 |
| 365.4 | 11.07 | 10.75 | 9.82 | 1216 1198 1145 |
| 370.4 | 11.91 | 11.60 | 10.80 | 1278 1261 1217 |
| 375.4 | 13.16 | 12.94 | 12.47 | 1362 1350 1326 |
| 380.4 | 15.33 | 15.51 | 16.00 | 1489 1498 1522 |
| 385.4 | 20.44 | 23.47 | 28.85 | 1742 1867 2070 |
| 390.4 | 42.26 | 3.26 | -42.13 | 2538 705 – |
| 395.4 | -13.30 | -5.66 | -7.04 | – – – |
| 400.4 | 21.50 | 7.29 | 1.63 | 1857 1081 512 |
| 405.4 | 14.87 | -14.85 | 3.79 | 1563 – 789 |
| 410.4 | -4.35 | 2.52 | 0.57 | – 651 309 |
| 415.4 | 2.37 | 6.94 | 2.88 | 639 1094 705 |
| 420.4 | 5.54 | 14.16 | 4.55 | 989 1582 896 |
| 425.4 | 8.89 | -10.43 | 1.00 | 1269 – 426 |
| 430.4 | 18.80 | -0.70 | 4.11 | 1866 – 872 |
| 435.4 | -5.46 | 1.57 | 3.58 | – 545 824 |
| 440.4 | 1.47 | 4.03 | 4.33 | 534 885 916 |
| 445.4 | 4.38 | 6.63 | 4.87 | 932 1147 983 |
| 450.4 | 82.97 | 119.28 | 5.90 | 4103 4919 1094 |
| 455.4 | 2.04 | 4.53 | 10.22 | 651 969 1456 |
| 460.4 | 3.12 | 2.18 | 4.00 | 813 680 921 |
| 465.4 | 3.13 | 3.70 | 3.22 | 824 896 835 |
| 470.4 | -2.46 | 4.44 | 0.77 | – 991 412 |
| 475.4 | 3.71 | 1.99 | 2.59 | 916 671 764 |
| 480.4 | 4.20 | 3.40 | 3.72 | 985 886 927 |
| 485.4 | 4.49 | 3.93 | 4.12 | 1029 962 986 |
| 490.4 | 4.71 | 4.25 | 4.35 | 1064 1011 1023 |
| 495.4 | 4.88 | 4.49 | 4.51 | 1095 1050 1052 |
| 500.4 | 5.03 | 4.67 | 4.63 | 1122 1082 1077 |
| 505.4 | 5.15 | 4.82 | 4.73 | 1147 1110 1099 |
| 510.4 | 5.26 | 4.95 | 4.81 | 1170 1136 1120 |
| 515.4 | 5.35 | 5.06 | 4.88 | 1193 1159 1139 |
| 520.4 | 5.44 | 5.16 | 4.94 | 1214 1182 1157 |
| 525.4 | 5.52 | 5.24 | 4.99 | 1234 1203 1174 |
| 530.4 | 5.58 | 5.32 | 5.04 | 1253 1223 1191 |
| 535.4 | 5.65 | 5.39 | 5.08 | 1272 1242 1207 |
| 540.4 | 5.70 | 5.45 | 5.12 | 1291 1261 1223 |
| 545.4 | 5.76 | 5.50 | 5.15 | 1309 1280 1238 |
| 550.4 | 5.81 | 5.56 | 5.19 | 1326 1297 1253 |
| 555.4 | 5.85 | 5.60 | 5.22 | 1343 1315 1268 |
| 560.4 | 5.89 | 5.65 | 5.24 | 1360 1332 1283 |
| 565.4 | 5.93 | 5.69 | 5.27 | 1377 1348 1298 |
| 570.4 | 5.97 | 5.73 | 5.29 | 1393 1365 1312 |
| 575.4 | 6.00 | 5.76 | 5.31 | 1410 1381 1326 |
| 580.4 | 6.03 | 5.79 | 5.33 | 1426 1397 1341 |
| 585.4 | 6.06 | 5.83 | 5.35 | 1442 1413 1355 |
| 590.4 | 6.09 | 5.86 | 5.37 | 1457 1429 1368 |

Where some of the whole tensor's principal values are negative and others positive the crystal is hyperbolic, and guides light on cones. These are the ranges over which the number of negative values stays the same, leaving out those narrower than 3 cm⁻¹:

| From (cm⁻¹) | To (cm⁻¹) | Signs |
| --- | --- | --- |
| 393 | 397 | two negative |
| 397 | 401 | one principal value negative |
| 411 | 417 | one principal value negative |
| 427 | 432 | one principal value negative |
| 433 | 440 | one principal value negative |
| 451 | 455 | one principal value negative |
| 472 | 475 | one principal value negative |

A flat face binds a surface polariton near where ε rises through −1, and a small sphere resonates where it rises through −2. Taking each axis as if it were isotropic, and leaving out crossings that lie within 1 cm⁻¹ of a mode with strength along that axis:

| Axis | ε = −1 (cm⁻¹) | ε = −2 (cm⁻¹) |
| --- | --- | --- |
| x | 202, 224, 397, 403, 412, 438, 453 | 202, 224, 397, 403, 411, 437, 453 |
| y | 221, 390, 397, 426, 430, 433, 453, 458, 473 | 221, 390, 396, 426, 430, 453, 473 |
| z | 78, 246, 399, 403 | 78, 246, 398 |

With a break of under 0.5 cm⁻¹ taken as none, the widest band in which ε is under −1 is 432.3–437.6 cm⁻¹ along x, 404.6–408.0 cm⁻¹ along y and 389.0–398.9 cm⁻¹ along z. Such a band can end within 1 cm⁻¹ of a mode, and so at a crossing that the table leaves out.

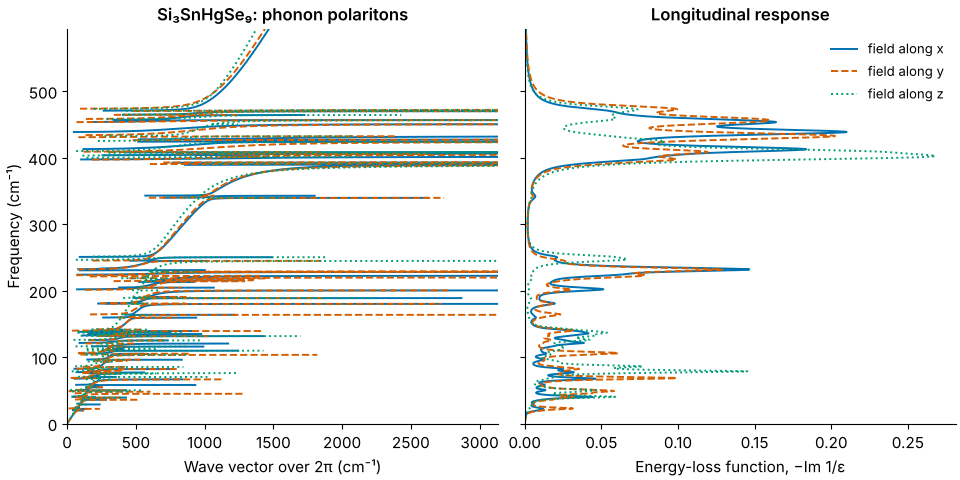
Left: the dispersion of light in polymorph S58 of Si3SnHgSe9, without damping, for a field along each Cartesian axis. No wave travels where a curve is missing. Right: the energy-loss function with the assumed widths, which peaks at the longitudinal frequencies.

The widest ranges over which it is hyperbolic without a break, on a grid with steps of 0.10 cm⁻¹, are 389–404, 427–440 and 406–417 cm⁻¹.
